# The melt: density, structure, diffusion, conductivity and viscosity: HgXe2F6, polymorph S1

The nominal charges in HgXe2F6 are Hg +2, Xe +2 and F -1.

Classical molecular dynamics of the melt in a learned interatomic potential, with diffusion from mean squared displacements and viscosity from the Green–Kubo relation. A melt has no memory of a polymorph, so this holds for the composition. The box holds 486 atoms for 82 ps, so the melt cannot part into two liquids or lose a gas as a real one might, and diffusion in so small a box is somewhat too slow. The nuclei are classical, and the potential has no explicit electrons.

A box of 486 atoms was melted at 1040 K and drawn out into a cube. Copies were run at 1.05, 1.2 and 1.35 times 520 K, from which a slab of polymorph S1 showed signs of melting beside its melt in the runs on the crystal. The melting point may lie well below that. Each settled for 12 ps and was measured for 20 ps at zero pressure, and then ran for 50 ps at its mean volume with a weak thermostat. The time step was 2 fs.

A run is left out if it swelled to over 2.5 times the volume of the crystal at rest, as when something boils off, or if its volume drifted steadily by over 6% from the first three tenths of the measured stretch to the last three. So is any run hotter than one that swelled.

| T (K) | Volume over the crystal's | Drift (%) | Kept |
| --- | --- | --- | --- |
| 550 | 1.53 ± 0.04 | 5.7 | yes |
| 620 | 1.59 ± 0.04 | 4.6 | yes |
| 700 | 1.93 ± 0.03 | 1.3 | yes |

At 550 and 620 K the volume still changed by over 3%, so the values there are rough.

## Density and heat capacity

The enthalpy is measured from the crystal at rest, whose volume is 18.39 Å³ per atom. Errors are from five blocks, and are doubled, since a melt's blocks are correlated. The density is 1.66054 × 64.130/V, where 64.130 is the mean atomic mass.

| T set (K) | T found (K) | Enthalpy (meV/atom) | V (Å³/atom) | Density (g/cm³) |
| --- | --- | --- | --- | --- |
| 550 | 543 | 220.6 ± 3.3 | 28.11 ± 0.75 | 3.789 ± 0.100 |
| 620 | 613 | 244.2 ± 4.1 | 29.30 ± 0.65 | 3.635 ± 0.081 |
| 700 | 704 | 283.7 ± 3.4 | 35.45 ± 0.55 | 3.004 ± 0.047 |

A melt that is still settling, or boiling, shows a drift. These are successive tenths of each measured stretch, as the enthalpy and V.

| Tenth | 550 K | 620 K | 700 K |
| --- | --- | --- | --- |
| 1 | 224.0, 27.22 | 245.4, 29.19 | 283.4, 33.82 |
| 2 | 214.9, 26.73 | 243.1, 28.50 | 288.7, 35.16 |
| 3 | 209.9, 27.08 | 240.5, 29.13 | 289.0, 36.17 |
| 4 | 220.6, 28.00 | 238.9, 29.27 | 288.1, 35.81 |
| 5 | 221.0, 29.26 | 239.6, 29.24 | 278.4, 35.86 |
| 6 | 221.5, 28.76 | 243.9, 28.59 | 281.1, 36.00 |
| 7 | 224.2, 28.35 | 243.4, 28.22 | 281.2, 35.24 |
| 8 | 226.9, 28.36 | 243.2, 29.69 | 279.4, 35.27 |
| 9 | 220.5, 28.54 | 252.4, 30.45 | 283.3, 35.36 |
| 10 | 222.9, 28.76 | 251.3, 30.71 | 284.1, 35.87 |

A straight line's slope is Σ (T − T̄) y / Σ (T − T̄)², with the temperatures found, and its error is from the points' errors or their scatter, whichever is larger. With y = ln V the expansion is 19.22/13034 = 1475 ± 424 × 10⁻⁶/K, and with y the enthalpy the heat capacity is 5130/13034 = 0.3936 meV/K per atom, or 4.57 ± 0.34 k.

## Structure

g(r) is the density of one element's atoms at a distance r from another's, over their mean density. It was gathered in steps of 0.05 Å, and is printed in steps of 0.1 Å from the first that isn't empty.

At 550 K:

| r (Å) | F–F | F–Xe | F–Hg | Xe–Xe | Xe–Hg | Hg–Hg |
| --- | --- | --- | --- | --- | --- | --- |
| 1.85 | 0 | 0.51 | 0.77 | 0 | 0 | 0 |
| 1.95 | 0 | 8.47 | 7.05 | 0 | 0 | 0 |
| 2.05 | 0 | 6.98 | 5.74 | 0 | 0 | 0 |
| 2.15 | 0 | 0.68 | 2.29 | 0 | 0 | 0 |
| 2.25 | 0.01 | 0.01 | 1.90 | 0 | 0 | 0 |
| 2.35 | 0.04 | 0 | 2.45 | 0 | 0 | 0 |
| 2.45 | 0.16 | 0 | 2.87 | 0 | 0 | 0 |
| 2.55 | 0.41 | 0 | 2.97 | 0 | 0 | 0 |
| 2.65 | 0.75 | 0.03 | 2.63 | 0 | 0 | 0 |
| 2.75 | 1.09 | 0.16 | 2.12 | 0 | 0 | 0 |
| 2.85 | 1.34 | 0.36 | 1.57 | 0 | 0 | 0 |
| 2.95 | 1.47 | 0.66 | 1.26 | 0 | 0 | 0.03 |
| 3.05 | 1.55 | 0.97 | 1.04 | 0 | 0 | 0.10 |
| 3.15 | 1.49 | 1.16 | 0.87 | 0 | 0 | 0.34 |
| 3.25 | 1.44 | 1.28 | 0.76 | 0 | 0.01 | 1.08 |
| 3.35 | 1.38 | 1.24 | 0.69 | 0 | 0.04 | 2.66 |
| 3.45 | 1.32 | 1.20 | 0.67 | 0.02 | 0.08 | 4.35 |
| 3.55 | 1.23 | 1.12 | 0.64 | 0.08 | 0.16 | 6.11 |
| 3.65 | 1.19 | 1.04 | 0.67 | 0.18 | 0.27 | 7.07 |
| 3.75 | 1.15 | 0.94 | 0.72 | 0.45 | 0.47 | 7.67 |
| 3.85 | 1.37 | 0.88 | 0.81 | 0.66 | 0.66 | 7.50 |
| 3.95 | 1.94 | 0.85 | 0.85 | 0.94 | 0.86 | 7.33 |
| 4.05 | 1.65 | 0.82 | 0.92 | 1.11 | 0.98 | 6.39 |
| 4.15 | 1.16 | 0.80 | 0.99 | 1.40 | 1.14 | 5.97 |
| 4.25 | 1.00 | 0.79 | 1.12 | 1.51 | 1.15 | 5.21 |
| 4.35 | 0.97 | 0.79 | 1.17 | 1.81 | 1.23 | 4.38 |
| 4.45 | 0.95 | 0.80 | 1.27 | 1.98 | 1.15 | 3.82 |
| 4.55 | 0.94 | 0.83 | 1.38 | 2.02 | 1.09 | 2.88 |
| 4.65 | 0.92 | 0.84 | 1.44 | 2.08 | 1.11 | 2.46 |
| 4.75 | 0.91 | 0.85 | 1.49 | 2.07 | 0.96 | 1.85 |
| 4.85 | 0.90 | 0.88 | 1.51 | 2.06 | 0.94 | 1.63 |
| 4.95 | 0.89 | 0.89 | 1.53 | 1.97 | 0.86 | 1.41 |
| 5.05 | 0.90 | 0.91 | 1.57 | 1.83 | 0.78 | 1.21 |
| 5.15 | 0.90 | 0.90 | 1.56 | 1.67 | 0.71 | 1.18 |
| 5.25 | 0.91 | 0.94 | 1.53 | 1.51 | 0.65 | 1.06 |
| 5.35 | 0.94 | 0.95 | 1.51 | 1.32 | 0.63 | 1.08 |
| 5.45 | 0.94 | 0.96 | 1.47 | 1.27 | 0.63 | 1.01 |
| 5.55 | 0.96 | 0.97 | 1.44 | 1.18 | 0.59 | 1.22 |
| 5.65 | 0.97 | 0.99 | 1.38 | 1.08 | 0.56 | 1.18 |
| 5.75 | 0.98 | 1.00 | 1.34 | 1.03 | 0.57 | 1.26 |
| 5.85 | 1.01 | 1.01 | 1.29 | 1.00 | 0.57 | 1.33 |
| 5.95 | 1.02 | 1.02 | 1.24 | 0.94 | 0.55 | 1.36 |

At 620 K:

| r (Å) | F–F | F–Xe | F–Hg | Xe–Xe | Xe–Hg | Hg–Hg |
| --- | --- | --- | --- | --- | --- | --- |
| 1.85 | 0 | 0.76 | 1.02 | 0 | 0 | 0 |
| 1.95 | 0 | 8.50 | 7.04 | 0 | 0 | 0 |
| 2.05 | 0 | 7.19 | 6.17 | 0 | 0 | 0 |
| 2.15 | 0 | 0.87 | 2.52 | 0 | 0 | 0 |
| 2.25 | 0.01 | 0.02 | 1.94 | 0 | 0 | 0 |
| 2.35 | 0.05 | 0 | 2.52 | 0 | 0 | 0 |
| 2.45 | 0.20 | 0 | 2.69 | 0 | 0 | 0 |
| 2.55 | 0.46 | 0.01 | 2.81 | 0 | 0 | 0 |
| 2.65 | 0.83 | 0.05 | 2.51 | 0 | 0 | 0 |
| 2.75 | 1.09 | 0.18 | 2.00 | 0 | 0 | 0 |
| 2.85 | 1.30 | 0.42 | 1.64 | 0 | 0 | 0 |
| 2.95 | 1.40 | 0.69 | 1.25 | 0 | 0 | 0.04 |
| 3.05 | 1.47 | 0.91 | 1.07 | 0 | 0 | 0.20 |
| 3.15 | 1.44 | 1.09 | 0.90 | 0 | 0.01 | 0.52 |
| 3.25 | 1.41 | 1.17 | 0.80 | 0 | 0.02 | 1.33 |
| 3.35 | 1.35 | 1.15 | 0.72 | 0.01 | 0.03 | 2.80 |
| 3.45 | 1.29 | 1.13 | 0.72 | 0.03 | 0.10 | 4.33 |
| 3.55 | 1.24 | 1.07 | 0.70 | 0.14 | 0.20 | 5.72 |
| 3.65 | 1.21 | 1.00 | 0.74 | 0.25 | 0.29 | 6.92 |
| 3.75 | 1.16 | 0.95 | 0.76 | 0.45 | 0.47 | 7.00 |
| 3.85 | 1.45 | 0.88 | 0.81 | 0.65 | 0.65 | 7.43 |
| 3.95 | 1.94 | 0.84 | 0.87 | 0.94 | 0.79 | 7.06 |
| 4.05 | 1.67 | 0.84 | 0.93 | 1.23 | 0.95 | 6.63 |
| 4.15 | 1.20 | 0.82 | 1.00 | 1.35 | 1.03 | 5.82 |
| 4.25 | 1.03 | 0.80 | 1.11 | 1.55 | 1.14 | 5.32 |
| 4.35 | 0.97 | 0.79 | 1.20 | 1.72 | 1.16 | 4.55 |
| 4.45 | 0.95 | 0.82 | 1.32 | 1.86 | 1.13 | 3.78 |
| 4.55 | 0.93 | 0.85 | 1.42 | 1.89 | 1.09 | 2.97 |
| 4.65 | 0.92 | 0.86 | 1.45 | 2.01 | 1.07 | 2.69 |
| 4.75 | 0.93 | 0.86 | 1.49 | 1.96 | 0.96 | 2.09 |
| 4.85 | 0.89 | 0.89 | 1.54 | 1.91 | 0.97 | 1.84 |
| 4.95 | 0.90 | 0.90 | 1.54 | 1.86 | 0.90 | 1.66 |
| 5.05 | 0.91 | 0.92 | 1.56 | 1.70 | 0.81 | 1.45 |
| 5.15 | 0.90 | 0.92 | 1.55 | 1.66 | 0.74 | 1.25 |
| 5.25 | 0.91 | 0.94 | 1.54 | 1.51 | 0.70 | 1.28 |
| 5.35 | 0.93 | 0.96 | 1.51 | 1.39 | 0.66 | 1.19 |
| 5.45 | 0.95 | 0.96 | 1.48 | 1.22 | 0.63 | 1.15 |
| 5.55 | 0.96 | 0.97 | 1.49 | 1.18 | 0.60 | 1.30 |
| 5.65 | 0.99 | 0.97 | 1.39 | 1.08 | 0.60 | 1.25 |
| 5.75 | 1.00 | 0.98 | 1.37 | 1.03 | 0.57 | 1.36 |
| 5.85 | 1.01 | 1.00 | 1.33 | 1.06 | 0.56 | 1.42 |
| 5.95 | 1.03 | 1.00 | 1.25 | 0.95 | 0.54 | 1.53 |

At 700 K:

| r (Å) | F–F | F–Xe | F–Hg | Xe–Xe | Xe–Hg | Hg–Hg |
| --- | --- | --- | --- | --- | --- | --- |
| 1.75 | 0 | 0 | 0.01 | 0 | 0 | 0 |
| 1.85 | 0 | 1.21 | 1.78 | 0 | 0 | 0 |
| 1.95 | 0 | 10.15 | 9.08 | 0 | 0 | 0 |
| 2.05 | 0 | 8.33 | 6.71 | 0 | 0 | 0 |
| 2.15 | 0 | 1.24 | 2.94 | 0 | 0 | 0 |
| 2.25 | 0.02 | 0.07 | 2.28 | 0 | 0 | 0 |
| 2.35 | 0.09 | 0 | 2.65 | 0 | 0 | 0 |
| 2.45 | 0.26 | 0 | 3.01 | 0 | 0 | 0 |
| 2.55 | 0.52 | 0.01 | 3.05 | 0 | 0 | 0 |
| 2.65 | 0.86 | 0.07 | 2.50 | 0 | 0 | 0 |
| 2.75 | 1.12 | 0.20 | 2.19 | 0 | 0 | 0 |
| 2.85 | 1.31 | 0.43 | 1.78 | 0 | 0 | 0.03 |
| 2.95 | 1.46 | 0.67 | 1.45 | 0 | 0 | 0.08 |
| 3.05 | 1.45 | 0.86 | 1.26 | 0 | 0.01 | 0.25 |
| 3.15 | 1.49 | 1.01 | 1.05 | 0 | 0.01 | 0.76 |
| 3.25 | 1.42 | 1.06 | 0.94 | 0 | 0.03 | 1.45 |
| 3.35 | 1.40 | 1.08 | 0.92 | 0.01 | 0.06 | 3.07 |
| 3.45 | 1.34 | 1.06 | 0.84 | 0.05 | 0.13 | 4.65 |
| 3.55 | 1.32 | 0.96 | 0.86 | 0.14 | 0.27 | 6.48 |
| 3.65 | 1.27 | 0.95 | 0.84 | 0.23 | 0.38 | 7.23 |
| 3.75 | 1.28 | 0.89 | 0.88 | 0.38 | 0.51 | 7.79 |
| 3.85 | 1.63 | 0.84 | 0.92 | 0.59 | 0.73 | 8.02 |
| 3.95 | 2.15 | 0.85 | 1.00 | 0.77 | 0.90 | 7.60 |
| 4.05 | 1.79 | 0.81 | 1.04 | 1.03 | 1.00 | 7.11 |
| 4.15 | 1.26 | 0.83 | 1.13 | 1.18 | 1.12 | 6.72 |
| 4.25 | 1.07 | 0.82 | 1.24 | 1.43 | 1.24 | 5.60 |
| 4.35 | 1.02 | 0.82 | 1.32 | 1.49 | 1.18 | 5.07 |
| 4.45 | 1.01 | 0.88 | 1.42 | 1.62 | 1.24 | 4.49 |
| 4.55 | 0.97 | 0.85 | 1.49 | 1.72 | 1.23 | 3.70 |
| 4.65 | 0.95 | 0.86 | 1.58 | 1.81 | 1.17 | 2.98 |
| 4.75 | 0.94 | 0.87 | 1.64 | 1.78 | 1.05 | 2.46 |
| 4.85 | 0.94 | 0.91 | 1.69 | 1.76 | 1.00 | 2.24 |
| 4.95 | 0.94 | 0.91 | 1.64 | 1.76 | 0.94 | 1.91 |
| 5.05 | 0.96 | 0.90 | 1.70 | 1.56 | 0.85 | 1.69 |
| 5.15 | 0.96 | 0.93 | 1.70 | 1.60 | 0.81 | 1.64 |
| 5.25 | 0.96 | 0.93 | 1.68 | 1.46 | 0.78 | 1.52 |
| 5.35 | 0.98 | 0.94 | 1.68 | 1.37 | 0.74 | 1.44 |
| 5.45 | 1.00 | 0.96 | 1.65 | 1.25 | 0.70 | 1.47 |
| 5.55 | 1.00 | 0.96 | 1.57 | 1.25 | 0.65 | 1.51 |
| 5.65 | 1.01 | 0.99 | 1.56 | 1.12 | 0.69 | 1.50 |
| 5.75 | 1.06 | 1.01 | 1.49 | 1.09 | 0.65 | 1.51 |
| 5.85 | 1.06 | 1.01 | 1.45 | 1.05 | 0.60 | 1.66 |
| 5.95 | 1.07 | 0.99 | 1.41 | 1.00 | 0.66 | 1.73 |

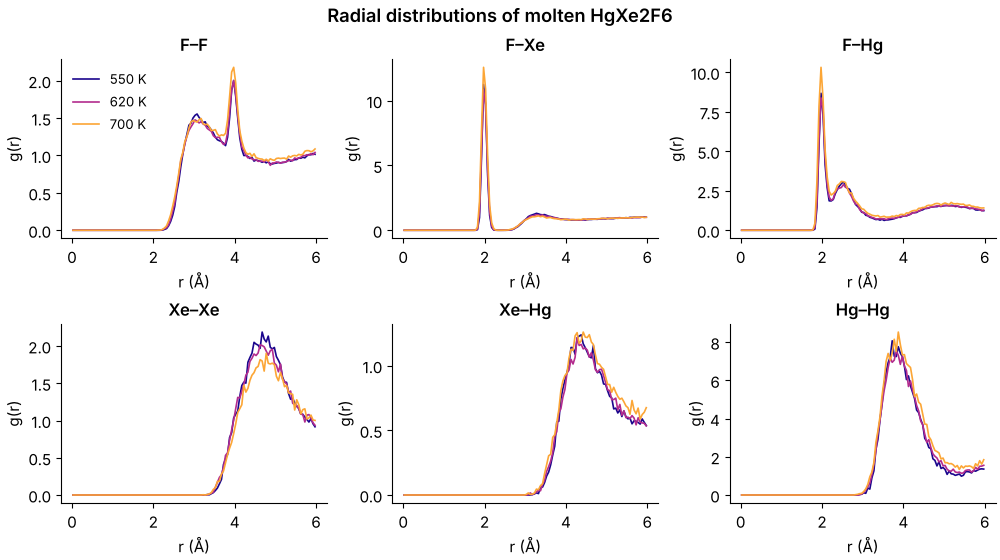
The radial distribution of each pair of elements in molten HgXe2F6, at 550, 620 and 700 K.

The number of neighbours is the integral of 4πr²ρ g(r) out to the minimum after the first peak, on the finer steps. A peak under 0.8 doesn't count, and a pair is left out unless g(r), smoothed, then falls to under 1 and under 0.6 of the peak within the range gathered.

| T (K) | Pair | Peak (Å) | Height | Minimum (Å) | Of the second round the first | Of the first round the second |
| --- | --- | --- | --- | --- | --- | --- |
| 550 | F–Xe | 1.98 | 11.2 | 2.45 | 0.66 | 1.98 |
| 620 | F–Xe | 1.98 | 10.8 | 2.45 | 0.66 | 1.98 |
| 700 | F–Xe | 1.98 | 12.6 | 2.45 | 0.66 | 1.98 |
| 620 | F–Hg | 1.98 | 8.4 | 3.55 | 1.10 | 6.62 |
| 700 | F–Hg | 1.98 | 10.3 | 3.55 | 1.05 | 6.27 |
| 550 | Xe–Hg | 4.38 | 1.2 | 5.85 | 2.03 | 4.06 |
| 700 | Xe–Hg | 4.42 | 1.3 | 5.85 | 1.77 | 3.55 |

## Diffusion

The mean squared displacement of F, in Å²:

| Time (ps) | 550 K | 620 K | 700 K |
| --- | --- | --- | --- |
| 0.1 | 0.30 | 0.35 | 0.42 |
| 0.2 | 0.74 | 0.89 | 1.09 |
| 0.3 | 1.20 | 1.46 | 1.87 |
| 0.4 | 1.65 | 2.03 | 2.69 |
| 0.7 | 2.82 | 3.59 | 4.93 |
| 1.2 | 4.47 | 5.85 | 8.27 |
| 1.9 | 6.42 | 8.59 | 12.54 |
| 3.1 | 9.27 | 12.68 | 19.21 |
| 5.0 | 13.07 | 18.38 | 28.93 |
| 7.5 | 17.51 | 25.13 | 41.09 |
| 10.0 | 22.20 | 31.58 | 53.24 |
| 12.5 | 26.48 | 37.68 | 65.71 |
| 15.0 | 30.97 | 44.09 | 78.20 |
| 17.5 | 35.65 | 50.59 | 90.88 |
| 20.0 | 39.53 | 57.11 | 103.07 |

The mean squared displacement of Xe, in Å²:

| Time (ps) | 550 K | 620 K | 700 K |
| --- | --- | --- | --- |
| 0.1 | 0.08 | 0.09 | 0.11 |
| 0.2 | 0.28 | 0.32 | 0.38 |
| 0.3 | 0.54 | 0.64 | 0.76 |
| 0.4 | 0.82 | 1.00 | 1.22 |
| 0.7 | 1.68 | 2.13 | 2.82 |
| 1.2 | 2.97 | 3.99 | 5.76 |
| 1.9 | 4.58 | 6.46 | 10.06 |
| 3.1 | 7.14 | 10.59 | 17.57 |
| 5.0 | 11.15 | 16.99 | 29.31 |
| 7.5 | 16.34 | 25.32 | 44.61 |
| 10.0 | 22.17 | 33.51 | 60.19 |
| 12.5 | 27.78 | 41.36 | 75.97 |
| 15.0 | 33.55 | 49.50 | 91.71 |
| 17.5 | 39.53 | 58.17 | 107.97 |
| 20.0 | 44.59 | 66.62 | 123.69 |

The mean squared displacement of Hg, in Å²:

| Time (ps) | 550 K | 620 K | 700 K |
| --- | --- | --- | --- |
| 0.1 | 0.06 | 0.06 | 0.08 |
| 0.2 | 0.17 | 0.20 | 0.25 |
| 0.3 | 0.30 | 0.35 | 0.44 |
| 0.4 | 0.41 | 0.49 | 0.64 |
| 0.7 | 0.66 | 0.83 | 1.19 |
| 1.2 | 1.01 | 1.34 | 2.11 |
| 1.9 | 1.42 | 2.03 | 3.43 |
| 3.1 | 2.03 | 3.11 | 5.69 |
| 5.0 | 2.95 | 4.80 | 9.23 |
| 7.5 | 4.11 | 6.94 | 13.67 |
| 10.0 | 5.25 | 8.95 | 17.67 |
| 12.5 | 6.26 | 11.00 | 22.24 |
| 15.0 | 7.43 | 13.36 | 26.94 |
| 17.5 | 8.77 | 15.39 | 31.81 |
| 20.0 | 10.36 | 17.58 | 36.20 |

D is a sixth of the slope between a tenth and four tenths of the run, with an error from resampling the atoms. The table has it in 10⁻⁵ cm²/s, which is a tenth of an Å²/ps.

| Element | 550 K | 620 K | 700 K |
| --- | --- | --- | --- |
| F | 2.96 ± 0.14 | 4.28 ± 0.17 | 8.26 ± 0.44 |
| Xe | 3.76 ± 0.27 | 5.49 ± 0.39 | 10.51 ± 0.84 |
| Hg | 0.80 ± 0.08 | 1.42 ± 0.13 | 3.01 ± 0.34 |

## Ionic conductivity

If the ions moved independently with their nominal charges, σ would be Σ N q² D / (V kT), which is 16.02 S/cm when q is in e, D in Å²/ps, V in Å³ and kT in eV. At 550 K that is 16.02 × (324 × 1² × 0.2963 + 108 × 2² × 0.3764 + 54 × 2² × 0.0803)/(13659 × 0.0474) = 6.83 S/cm. Ions that are bound in a complex move together and carry less. So the second value uses the growth of the squared total dipole, Σ q r, between 1 and 3 ps, in the place of 6 t Σ N q² D. Its error is from five blocks.

| T (K) | Independent (S/cm) | Dipole's growth over 6 t V (e²/Å ps) | Together (S/cm) |
| --- | --- | --- | --- |
| 550 | 6.83 ± 0.32 | 2.44e-4 ± 3.81e-5 | 0.08 ± 0.01 |
| 620 | 8.56 ± 0.38 | 5.21e-4 ± 1.32e-4 | 0.16 ± 0.04 |
| 700 | 12.13 ± 0.61 | 4.48e-4 ± 6.82e-5 | 0.12 ± 0.02 |

## Viscosity

The viscosity is V/kT times the integral of a shear stress's correlation with itself. Five independent shear stresses were followed, each in two halves of the run, and the error is the standard error of those ten. The table has the integral in mPa s against its upper limit.

| Limit (ps) | 550 K | 620 K | 700 K |
| --- | --- | --- | --- |
| 0.2 | 0.51 ± 0.03 | 0.46 ± 0.02 | 0.32 ± 0.01 |
| 0.4 | 0.65 ± 0.05 | 0.56 ± 0.05 | 0.37 ± 0.02 |
| 0.6 | 0.68 ± 0.06 | 0.59 ± 0.06 | 0.37 ± 0.04 |
| 0.8 | 0.70 ± 0.07 | 0.61 ± 0.07 | 0.37 ± 0.04 |
| 1.0 | 0.74 ± 0.08 | 0.61 ± 0.07 | 0.36 ± 0.05 |
| 1.2 | 0.75 ± 0.09 | 0.63 ± 0.08 | 0.36 ± 0.06 |
| 1.4 | 0.75 ± 0.10 | 0.65 ± 0.08 | 0.38 ± 0.05 |
| 1.6 | 0.71 ± 0.09 | 0.66 ± 0.08 | 0.40 ± 0.05 |
| 1.8 | 0.68 ± 0.09 | 0.67 ± 0.10 | 0.41 ± 0.05 |
| 2.0 | 0.67 ± 0.10 | 0.69 ± 0.11 | 0.41 ± 0.06 |
| 2.2 | 0.69 ± 0.10 | 0.70 ± 0.12 | 0.41 ± 0.06 |
| 2.4 | 0.72 ± 0.10 | 0.71 ± 0.12 | 0.41 ± 0.08 |
| 2.6 | 0.74 ± 0.09 | 0.74 ± 0.13 | 0.42 ± 0.09 |
| 2.8 | 0.76 ± 0.10 | 0.75 ± 0.14 | 0.44 ± 0.09 |
| 3.0 | 0.78 ± 0.11 | 0.77 ± 0.14 | 0.46 ± 0.09 |
| 3.2 | 0.78 ± 0.12 | 0.77 ± 0.16 | 0.46 ± 0.09 |
| 3.4 | 0.77 ± 0.13 | 0.77 ± 0.18 | 0.46 ± 0.10 |
| 3.6 | 0.75 ± 0.12 | 0.80 ± 0.18 | 0.44 ± 0.11 |
| 3.8 | 0.72 ± 0.13 | 0.82 ± 0.19 | 0.43 ± 0.11 |
| 4.0 | 0.70 ± 0.13 | 0.82 ± 0.21 | 0.42 ± 0.12 |

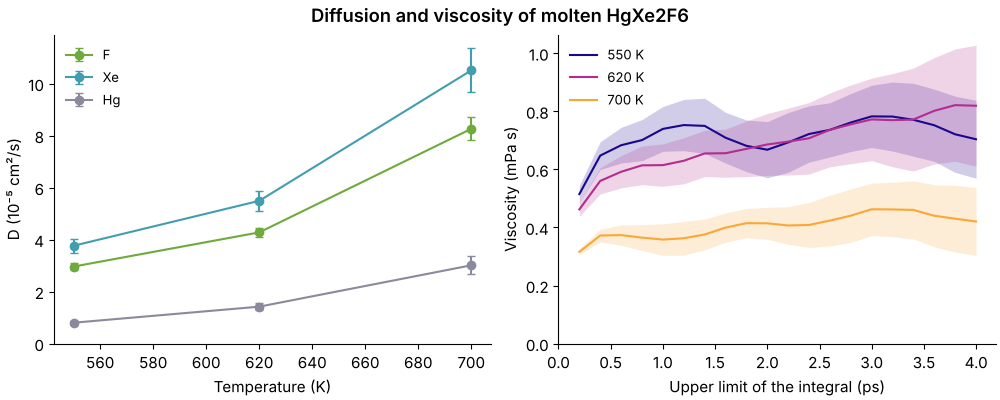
Each element's diffusion coefficient in molten HgXe2F6 against temperature (left), and the Green–Kubo integral of its shear stress with its standard error (right). Its noise grows with the limit, so a viscosity is read from the first stretch that rises by under 15%, if there is one, and leaves out any later drift.

Noise grows with the limit, so the value taken is the mean over the first stretch, from 0.6, 1, 1.4 or 2 ps to twice that, in which the integral rises by under 15%. Half that stretch's change is added to its error in quadrature. Failing such a stretch the last is used, and gives only a lower limit if the rise is larger than the error. At 550 K it is 0.72 ± 0.08 mPa s, from 0.6 to 1.2 ps. At 620 K it is 0.61 ± 0.07 mPa s, from 0.6 to 1.2 ps. At 700 K it is 0.36 ± 0.05 mPa s, from 0.6 to 1.2 ps.
